# Growing a film: the amorphous limit and substrates: Cs7K6Rb7Tl7N9, polymorph S354

The nominal charges in Cs7K6Rb7Tl7N9 are Cs +1, K +1, Rb +1, Tl +1 and N -3.

Five copies of S1, of 108 atoms each, were melted in the learned potential at 1200 K, which is superheated and no melting point, and held there for 8 ps. Each liquid was relaxed as it stood, and also cooled from 900 to 240 K at 20.6 K/ps and then relaxed.

To melt it, the crystal was expanded and heated in steps. The slowest element's mean square displacement in each step, as the median of the five, and then in each held liquid over its second half:
```
1200 K  5.04 Å²
in the liquids: 12.2 13.0 16.1 12.8 13.1 Å²
```

Energies in meV/atom at 0 K. Strongest Bragg peak (S1 has 0.27; above 0.5 not counted as a glass, a test that a recrystallised sample would pass here). Share of the nominal anions bonded to another one.
```
melt  quench   E - E(S1)  V/V(S1)  Bragg peak  paired anions
   1  at once      +57.3     1.20        0.08           1.00
   2  at once      +63.8     1.13        0.09           1.00
   3  at once      +56.0     1.17        0.09           1.00
   4  at once      +53.6     1.13        0.09           1.00
   5  at once      +52.7     1.19        0.09           1.00  not fully relaxed
   1  cooled       +45.4     1.19        0.14           1.00
   2  cooled       +51.5     1.19        0.09           1.00
   3  cooled       +43.3     1.18        0.13           1.00
   4  cooled       +51.0     1.20        0.08           1.00
   5  cooled       +47.6     1.20        0.11           1.00
at once: 5 glasses, lowest +52.7, mean +56.7, standard deviation 4.4
cooled: 5 glasses, lowest +43.3, mean +47.8, standard deviation 3.5
```

The samples are small and were cooled in picoseconds, so a real amorphous film would lie lower, and the limit is an upper bound. The standard deviation is between melts, and leaves out the error of the potential. Only lattices were compared, with nothing calculated of the interface or of reactions at it. Matches in large cells often arise by chance.

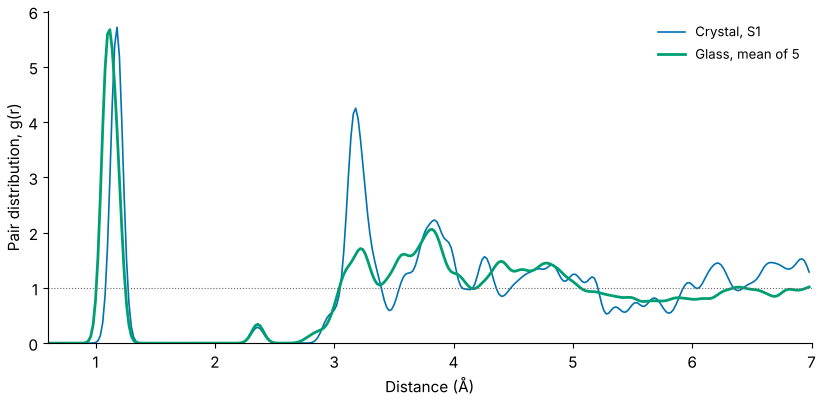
The pair distribution of all atoms in S1 and in the cooled glasses, broadened by 0.05 Å.

Each close polymorph's matches follow. Planes are indexed in the conventional cell on the first line, and a positive strain stretches the film.

```
S354: P1, a b c 8.397 9.214 23.585, angles 88.5 89.6 66.6, from DFT
substrates that match: 0 of 29
```

```
S335: P1, a b c 8.767 8.797 22.638, angles 86.1 87.1 88.6, from DFT
substrate  face        film plane  cells, film:substrate  area (Å²)  film's strains (%)
NaCl       (0 0 1)     (0 0 1)                       1:5       77.0  +1.16 -1.23
KCl        (0 0 1)     (0 0 1)                       1:4       77.6  +1.55 -0.85
BaF2       (0 0 1)     (0 0 1)                       1:4       76.0  +0.50 -1.87
SrTiO3     (0 0 1)     (0 0 1)                       1:5       75.9  +0.43 -1.94
MgO        (0 0 1)     (0 0 1)                       1:9       78.9  +2.36 -0.06
LiF        (0 0 1)     (0 0 1)                      1:10       79.1  +2.50 +0.07
substrates that match: 8 of 29, the first 6 shown
```

```
F1: P1, a b c 8.538 9.189 23.111, angles 86.1 88.4 66.3, from DFT, at this ordering's positions with shared sites taken as one
substrates that match: 0 of 29
```

```
S159: P1, a b c 8.674 8.940 22.017, angles 94.6 93.9 90.9, from DFT
substrate  face        film plane  cells, film:substrate  area (Å²)  film's strains (%)
KCl        (0 0 1)     (0 0 1)                       1:4       77.6  +1.79 -1.63
NaCl       (0 0 1)     (0 0 1)                       1:5       77.0  +1.40 -2.01
MgO        (0 0 1)     (0 0 1)                       1:9       78.9  +2.60 -0.85
BaF2       (0 0 1)     (0 0 1)                       1:4       76.0  +0.74 -2.65
SrTiO3     (0 0 1)     (0 0 1)                       1:5       75.9  +0.67 -2.72
LiF        (0 0 1)     (0 0 1)                      1:10       79.1  +2.74 -0.72
substrates that match: 7 of 29, the first 6 shown
```

```
S117: P1, a b c 8.650 8.899 22.274, angles 93.1 95.2 91.9, from DFT
substrate  face        film plane  cells, film:substrate  area (Å²)  film's strains (%)
NaCl       (0 0 1)     (0 0 1)                       1:5       77.0  +2.29 -2.11
KCl        (0 0 1)     (0 0 1)                       1:4       77.6  +2.69 -1.73
BaF2       (0 0 1)     (0 0 1)                       1:4       76.0  +1.62 -2.75
SrTiO3     (0 0 1)     (0 0 1)                       1:5       75.9  +1.55 -2.82
substrates that match: 4 of 29
```

```
S143: P1, a b c 8.453 9.352 23.348, angles 86.8 86.6 66.0, from DFT
substrates that match: 0 of 29
```

```
S300: P1, a b c 8.621 9.170 23.273, angles 86.8 88.9 65.7, from DFT
substrates that match: 0 of 29
```

```
S321: P1, a b c 8.763 9.135 23.788, angles 88.1 87.7 64.0, from DFT
substrates that match: 0 of 29
```

Those substrates' conventional cells, in Å, as relaxed in r²SCAN+rVV10:
```
NaCl     Fm-3m     5.551 5.551 5.551
KCl      Fm-3m     6.230 6.230 6.230
BaF2     Fm-3m     6.166 6.166 6.166
SrTiO3   Pm-3m     3.897 3.897 3.897
MgO      Fm-3m     4.187 4.187 4.187
LiF      Fm-3m     3.977 3.977 3.977
```
